# The statistical mechanics of Dy3V3Pb2F32

The nominal charges in Dy3V3Pb2F32 are Dy +3, V +5, Pb +4 and F -1. This works out the orderings within each of its polymorphs, which polymorph is lowest at each temperature, and whether it would split into other compounds. These energies come from a learned interatomic potential, not from DFT, and are for static structures at zero pressure. Heights are in meV per atom above the lowest state that the search found. A structure is given by its space group, its conventional cell in Å and degrees, and one atom of each site, with its Wyckoff position and fractional coordinates. Wave vectors and meshes refer to the primitive cell that was calculated, which isn't always the one printed. An atom's neighbours are those within 1.2 times the distance of its nearest, with each distance scaled by the two atoms' covalent radii, and any within the sum of those radii.

## Exchanges

The energy in eV to exchange two atoms and relax, from the cheapest to the dearest exchange tried:
In S1, in a cell of 40 atoms: V with Dy, 2.78 to 4.20; V with Pb, 0.96 to 1.95; Dy with Pb, 0.61 to 1.81.
In S2, in a cell of 40 atoms: V with Dy, 2.60 to 4.57; V with Pb, 1.06 to 2.01; Dy with Pb, 0.19 to 1.11.
In S3, in a cell of 40 atoms: V with Dy, 2.78 to 4.07; V with Pb, 0.87 to 1.93; Dy with Pb, 0.35 to 1.46.
In S6, in a cell of 40 atoms: V with Dy, 2.13 to 3.66; V with Pb, 0.82 to 2.03; Dy with Pb, 0.54 to 1.54.

## Framework F1

Framework F1 was taken from state S2. In its cell of 40 atoms, Dy and Pb share sites, which gives 10 arrangements. With the shared sites taken as alike it has space group P1, and 1 symmetry operations map the cell on itself. Symmetry leaves 10 distinct ones, and all were relaxed.

At 300 K, kT = 0.02585 eV. For F1, the 10 largest terms g exp(−ΔE/kT), with ΔE in eV for the cell of 40 atoms above its lowest ordering, and g the number of arrangements that an ordering stands for:
1 × exp(−0.0000/0.02585) = 1
1 × exp(−0.1923/0.02585) = 0.0005886
1 × exp(−0.2962/0.02585) = 1.059e-05
1 × exp(−0.4265/0.02585) = 6.836e-08
1 × exp(−0.6893/0.02585) = 2.634e-12
1 × exp(−0.7778/0.02585) = 8.594e-14
1 × exp(−1.0260/0.02585) = 5.816e-18
1 × exp(−1.0982/0.02585) = 3.557e-19
1 × exp(−1.1010/0.02585) = 3.187e-19
1 × exp(−1.1141/0.02585) = 1.924e-19
Z = 1.001, so F = −kT ln Z = 0.0000 eV for the cell, or 0.00 meV/atom. The mean ΔE is 0.0001 eV, so S = ln Z + ⟨ΔE⟩/kT = 0.001 + 0.004 = 0.005 k for the cell, against ln 10 = 2.302 k for a random arrangement.

At 900 K, kT = 0.07756 eV. For F1, the 10 largest terms g exp(−ΔE/kT), with ΔE in eV for the cell of 40 atoms above its lowest ordering, and g the number of arrangements that an ordering stands for:
1 × exp(−0.0000/0.07756) = 1
1 × exp(−0.1923/0.07756) = 0.08381
1 × exp(−0.2962/0.07756) = 0.02196
1 × exp(−0.4265/0.07756) = 0.004089
1 × exp(−0.6893/0.07756) = 0.0001381
1 × exp(−0.7778/0.07756) = 4.413e-05
1 × exp(−1.0260/0.07756) = 1.798e-06
1 × exp(−1.0982/0.07756) = 7.085e-07
1 × exp(−1.1010/0.07756) = 6.83e-07
1 × exp(−1.1141/0.07756) = 5.773e-07
Z = 1.11, so F = −kT ln Z = -0.0081 eV for the cell, or -0.20 meV/atom. The mean ΔE is 0.0221 eV, so S = ln Z + ⟨ΔE⟩/kT = 0.104 + 0.285 = 0.389 k for the cell, against ln 10 = 2.302 k for a random arrangement.

The lowest ordering of F1:
P1; a 5.374, b 7.122, c 14.292, α 90.3, β 94.2, γ 100.4
Dy 0.142 0.757 0.812
Dy 0.644 0.559 0.012
Dy 0.226 0.410 0.578
V 0.222 0.766 0.203
V 0.639 0.285 0.372
V 0.865 0.845 0.547
Pb 0.048 0.122 0.007
Pb 0.726 0.222 0.779
F 0.231 0.559 0.260
F 0.523 0.285 0.655
F 0.004 0.233 0.687
F 0.881 0.198 0.327
F 0.361 0.684 0.099
F 0.847 0.304 0.064
F 0.855 0.973 0.828
F 0.648 0.977 0.578
F 0.110 0.050 0.541
F 0.286 0.592 0.702
F 0.075 0.867 0.287
F 0.978 0.639 0.942
F 0.748 0.909 0.016
F 0.445 0.258 0.271
F 0.408 0.011 0.765
F 0.795 0.845 0.430
F 0.488 0.070 0.415
F 0.390 0.381 0.441
F 0.181 0.987 0.130
F 0.850 0.324 0.488
F 0.823 0.516 0.770
F 0.752 0.523 0.350
F 0.099 0.685 0.529
F 0.268 0.971 0.941
F 0.521 0.879 0.240
F 0.452 0.654 0.890
F 0.968 0.833 0.671
F 0.634 0.632 0.562
F 0.578 0.300 0.898
F 0.053 0.292 0.889
F 0.909 0.660 0.143
F 0.350 0.322 0.058
Dy has 8 F at 2.11–2.57 Å; V has 6 F at 1.69–1.94 Å; Pb has 6 or 7 F at 2.01–2.25 Å.
Volume 13.41 Å³/atom. Energy +0.3 meV/atom.

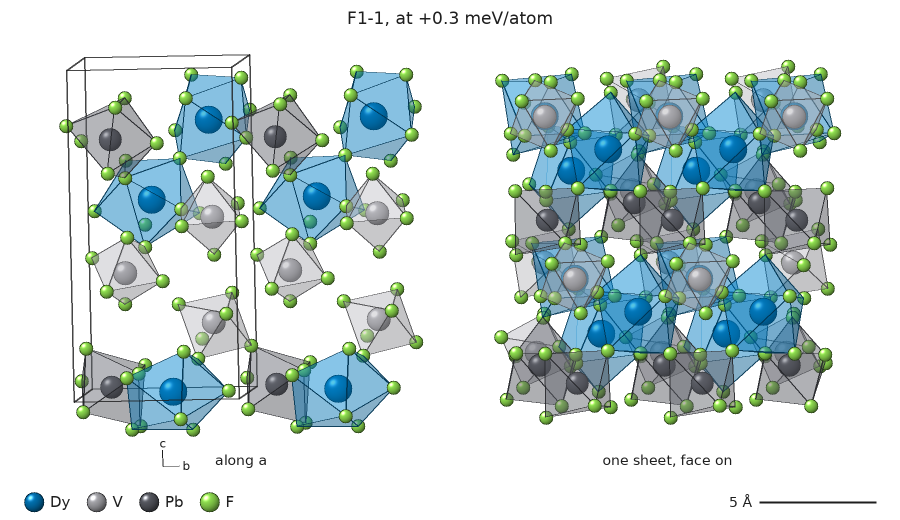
F1-1, at +0.3 meV/atom, seen along a (left) and as one sheet, face on (right), with its conventional cell outlined. Polyhedra are drawn round Dy, V and Pb.

The special quasirandom structure of F1, relaxed:
P1; a 5.245, b 7.211, c 14.186, α 87.3, β 85.2, γ 79.4
Dy 0.134 0.259 0.180
Dy 0.652 0.423 0.966
Dy 0.002 0.858 0.003
V 0.231 0.198 0.784
V 0.657 0.698 0.630
V 0.863 0.157 0.454
Pb 0.239 0.566 0.425
Pb 0.726 0.793 0.232
F 0.253 0.390 0.710
F 0.501 0.728 0.364
F 0.994 0.759 0.340
F 0.899 0.771 0.680
F 0.349 0.319 0.880
F 0.831 0.672 0.917
F 0.834 0.055 0.200
F 0.643 0.038 0.415
F 0.109 0.966 0.472
F 0.292 0.431 0.300
F 0.097 0.087 0.702
F 0.957 0.417 0.060
F 0.729 0.114 0.979
F 0.440 0.714 0.726
F 0.385 0.987 0.241
F 0.758 0.165 0.571
F 0.512 0.904 0.578
F 0.370 0.613 0.553
F 0.180 0.008 0.871
F 0.880 0.665 0.511
F 0.793 0.504 0.239
F 0.751 0.460 0.644
F 0.119 0.321 0.483
F 0.200 0.063 0.064
F 0.544 0.085 0.758
F 0.457 0.365 0.106
F 0.998 0.197 0.336
F 0.633 0.385 0.435
F 0.637 0.784 0.093
F 0.085 0.729 0.150
F 0.903 0.321 0.830
F 0.335 0.655 0.959
Dy has 7 or 8 F at 2.13–2.44 Å; V has 5 or 6 F at 1.68–2.02 Å, not counting longer bonds; Pb has 7 F at 2.04–2.24 Å.
Volume 13.13 Å³/atom. Energy +28.1 meV/atom.

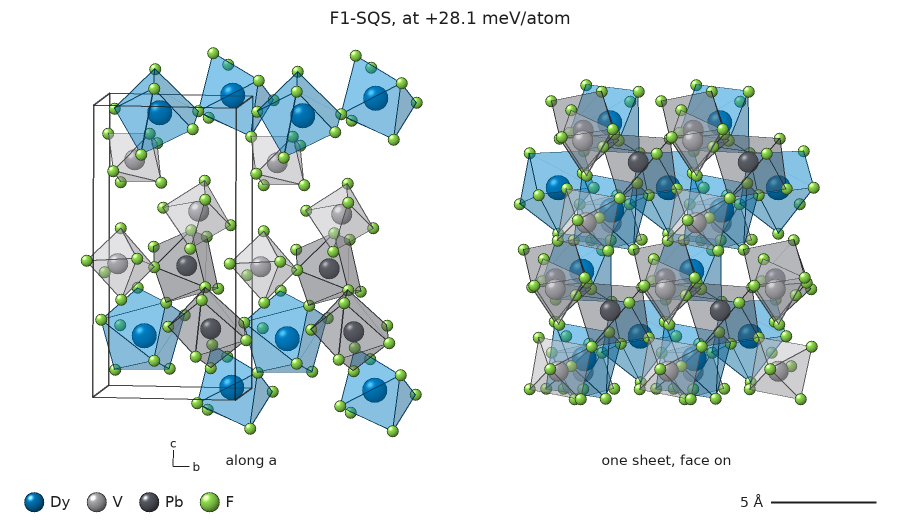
F1-SQS, at +28.1 meV/atom, seen along a (left) and as one sheet, face on (right), with its conventional cell outlined. Polyhedra are drawn round Dy, V and Pb.

## Framework F2

Framework F2 was taken from state S3. In its cell of 40 atoms, Dy and Pb share sites, which gives 10 arrangements. With the shared sites taken as alike it has space group P1, and 1 symmetry operations map the cell on itself. Symmetry leaves 10 distinct ones, and all were relaxed.

At 300 K, kT = 0.02585 eV. For F2, the 10 largest terms g exp(−ΔE/kT), with ΔE in eV for the cell of 40 atoms above its lowest ordering, and g the number of arrangements that an ordering stands for:
1 × exp(−0.0000/0.02585) = 1
1 × exp(−0.3489/0.02585) = 1.377e-06
1 × exp(−0.5893/0.02585) = 1.26e-10
1 × exp(−0.7086/0.02585) = 1.246e-12
1 × exp(−0.7140/0.02585) = 1.011e-12
1 × exp(−0.7889/0.02585) = 5.59e-14
1 × exp(−0.9680/0.02585) = 5.474e-17
1 × exp(−1.2166/0.02585) = 3.648e-21
1 × exp(−1.2788/0.02585) = 3.284e-22
1 × exp(−1.4595/0.02585) = 3.033e-25
Z = 1, so F = −kT ln Z = 0.0000 eV for the cell, or 0.00 meV/atom. The mean ΔE is 0.0000 eV, so S = ln Z + ⟨ΔE⟩/kT = 0.000 + 0.000 = 0.000 k for the cell, against ln 10 = 2.302 k for a random arrangement.

At 900 K, kT = 0.07756 eV. For F2, the 10 largest terms g exp(−ΔE/kT), with ΔE in eV for the cell of 40 atoms above its lowest ordering, and g the number of arrangements that an ordering stands for:
1 × exp(−0.0000/0.07756) = 1
1 × exp(−0.3489/0.07756) = 0.01113
1 × exp(−0.5893/0.07756) = 0.0005014
1 × exp(−0.7086/0.07756) = 0.0001076
1 × exp(−0.7140/0.07756) = 0.0001004
1 × exp(−0.7889/0.07756) = 3.824e-05
1 × exp(−0.9680/0.07756) = 3.797e-06
1 × exp(−1.2166/0.07756) = 1.539e-07
1 × exp(−1.2788/0.07756) = 6.899e-08
1 × exp(−1.4595/0.07756) = 6.718e-09
Z = 1.012, so F = −kT ln Z = -0.0009 eV for the cell, or -0.02 meV/atom. The mean ΔE is 0.0043 eV, so S = ln Z + ⟨ΔE⟩/kT = 0.012 + 0.056 = 0.067 k for the cell, against ln 10 = 2.302 k for a random arrangement.

The lowest ordering of F2:
P1; a 5.124, b 7.466, c 14.747, α 76.0, β 80.4, γ 78.8
Dy 0.760 0.643 0.982
Dy 0.522 0.721 0.391
Dy 0.549 0.208 0.210
V 0.992 0.468 0.594
V 0.413 0.236 0.946
V 0.285 0.861 0.774
Pb 0.140 0.759 0.186
Pb 0.925 0.168 0.414
F 0.283 0.564 0.523
F 0.661 0.418 0.407
F 0.149 0.925 0.671
F 0.342 0.945 0.246
F 0.009 0.744 0.061
F 0.209 0.641 0.326
F 0.427 0.778 0.895
F 0.156 0.110 0.973
F 0.269 0.480 0.184
F 0.728 0.971 0.348
F 0.423 0.639 0.757
F 0.662 0.394 0.933
F 0.753 0.414 0.103
F 0.773 0.686 0.253
F 0.985 0.745 0.843
F 0.934 0.631 0.660
F 0.168 0.445 0.961
F 0.663 0.041 0.946
F 0.061 0.300 0.510
F 0.415 0.284 0.827
F 0.296 0.235 0.349
F 0.910 0.017 0.156
F 0.803 0.640 0.501
F 0.476 0.789 0.091
F 0.883 0.266 0.272
F 0.706 0.377 0.639
F 0.185 0.917 0.445
F 0.102 0.051 0.817
F 0.567 0.960 0.733
F 0.676 0.061 0.520
F 0.197 0.309 0.664
F 0.421 0.196 0.076
Dy has 7 or 8 F at 2.15–2.56 Å; V has 6 F at 1.69–1.96 Å; Pb has 6 or 7 F at 1.96–2.28 Å.
Volume 13.31 Å³/atom. Energy +0.5 meV/atom.

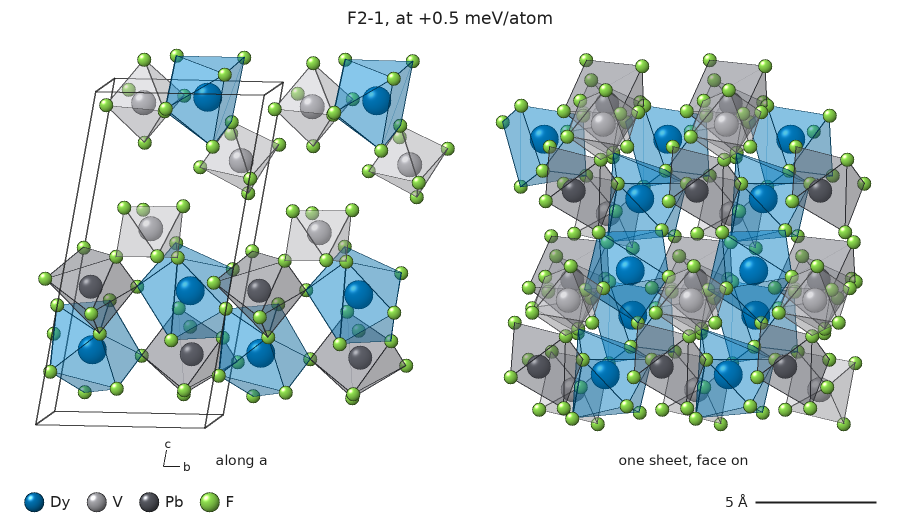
F2-1, at +0.5 meV/atom, seen along a (left) and as one sheet, face on (right), with its conventional cell outlined. Polyhedra are drawn round Dy, V and Pb.

The special quasirandom structure of F2, relaxed:
P1; a 5.005, b 7.599, c 14.711, α 100.2, β 99.2, γ 100.9
Dy 0.072 0.706 0.606
Dy 0.243 0.207 0.787
Dy 0.681 0.146 0.581
V 0.412 0.456 0.401
V 0.645 0.253 0.054
V 0.925 0.867 0.226
Pb 0.256 0.638 0.018
Pb 0.682 0.764 0.814
F 0.180 0.538 0.474
F 0.928 0.423 0.603
F 0.174 0.924 0.324
F 0.439 0.951 0.772
F 0.954 0.749 0.954
F 0.482 0.653 0.675
F 0.642 0.781 0.095
F 0.879 0.130 0.025
F 0.546 0.494 0.819
F 0.930 0.953 0.664
F 0.801 0.644 0.231
F 0.392 0.421 0.073
F 0.141 0.431 0.903
F 0.002 0.685 0.757
F 0.174 0.752 0.149
F 0.379 0.622 0.337
F 0.871 0.469 0.041
F 0.384 0.072 0.056
F 0.451 0.291 0.478
F 0.763 0.305 0.172
F 0.326 0.225 0.651
F 0.966 0.010 0.856
F 0.689 0.629 0.493
F 0.452 0.788 0.922
F 0.839 0.249 0.739
F 0.668 0.388 0.348
F 0.364 0.893 0.558
F 0.044 0.041 0.174
F 0.677 0.958 0.268
F 0.849 0.027 0.476
F 0.143 0.295 0.328
F 0.508 0.228 0.928
Dy has 7 or 8 F at 2.04–2.48 Å; V has 5 or 6 F at 1.67–2.03 Å (uncounted ones from 2.12); Pb has 7 F at 2.02–2.32 Å.
Volume 13.25 Å³/atom. Energy +36.9 meV/atom.

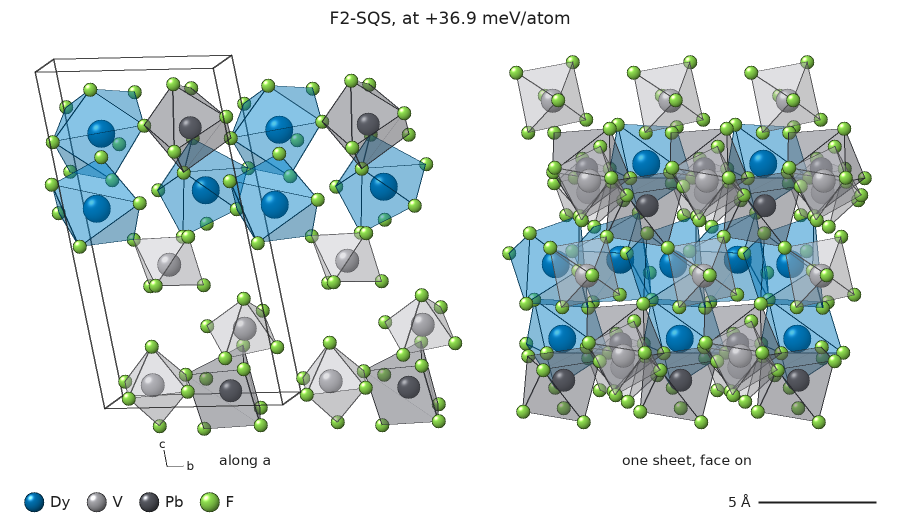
F2-SQS, at +36.9 meV/atom, seen along a (left) and as one sheet, face on (right), with its conventional cell outlined. Polyhedra are drawn round Dy, V and Pb.

## Framework F3

Framework F3 was taken from state S6. In its cell of 40 atoms, Dy and Pb share sites, which gives 10 arrangements. With the shared sites taken as alike it has space group P1, and 1 symmetry operations map the cell on itself. Symmetry leaves 10 distinct ones, and all were relaxed.

At 300 K, kT = 0.02585 eV. For F3, the 10 largest terms g exp(−ΔE/kT), with ΔE in eV for the cell of 40 atoms above its lowest ordering, and g the number of arrangements that an ordering stands for:
1 × exp(−0.0000/0.02585) = 1
1 × exp(−0.5446/0.02585) = 7.087e-10
1 × exp(−0.5910/0.02585) = 1.181e-10
1 × exp(−0.6644/0.02585) = 6.906e-12
1 × exp(−0.7965/0.02585) = 4.16e-14
1 × exp(−0.8826/0.02585) = 1.489e-15
1 × exp(−1.0148/0.02585) = 8.942e-18
1 × exp(−1.4665/0.02585) = 2.31e-25
1 × exp(−1.5410/0.02585) = 1.297e-26
1 × exp(−1.6328/0.02585) = 3.711e-28
Z = 1, so F = −kT ln Z = 0.0000 eV for the cell, or 0.00 meV/atom. The mean ΔE is 0.0000 eV, so S = ln Z + ⟨ΔE⟩/kT = 0.000 + 0.000 = 0.000 k for the cell, against ln 10 = 2.302 k for a random arrangement.

At 900 K, kT = 0.07756 eV. For F3, the 10 largest terms g exp(−ΔE/kT), with ΔE in eV for the cell of 40 atoms above its lowest ordering, and g the number of arrangements that an ordering stands for:
1 × exp(−0.0000/0.07756) = 1
1 × exp(−0.5446/0.07756) = 0.0008916
1 × exp(−0.5910/0.07756) = 0.0004906
1 × exp(−0.6644/0.07756) = 0.0001904
1 × exp(−0.7965/0.07756) = 3.465e-05
1 × exp(−0.8826/0.07756) = 1.142e-05
1 × exp(−1.0148/0.07756) = 2.076e-06
1 × exp(−1.4665/0.07756) = 6.135e-09
1 × exp(−1.5410/0.07756) = 2.35e-09
1 × exp(−1.6328/0.07756) = 7.186e-10
Z = 1.002, so F = −kT ln Z = -0.0001 eV for the cell, or 0.00 meV/atom. The mean ΔE is 0.0009 eV, so S = ln Z + ⟨ΔE⟩/kT = 0.002 + 0.012 = 0.014 k for the cell, against ln 10 = 2.302 k for a random arrangement.

The lowest ordering of F3:
P1; a 5.484, b 7.453, c 14.181, α 96.7, β 99.4, γ 108.0
Dy 0.964 0.303 0.984
Dy 0.176 0.316 0.388
Dy 0.036 0.731 0.214
V 0.845 0.506 0.597
V 0.620 0.723 0.953
V 0.291 0.100 0.777
Pb 0.516 0.212 0.196
Pb 0.672 0.855 0.439
F 0.526 0.359 0.519
F 0.385 0.503 0.971
F 0.053 0.028 0.673
F 0.111 0.537 0.106
F 0.754 0.180 0.099
F 0.873 0.684 0.502
F 0.848 0.947 0.945
F 0.236 0.191 0.073
F 0.644 0.482 0.162
F 0.349 0.876 0.348
F 0.511 0.017 0.731
F 0.835 0.576 0.940
F 0.789 0.783 0.084
F 0.158 0.096 0.253
F 0.554 0.189 0.897
F 0.838 0.350 0.675
F 0.052 0.486 0.287
F 0.400 0.829 0.980
F 0.758 0.768 0.311
F 0.511 0.680 0.830
F 0.615 0.019 0.545
F 0.384 0.915 0.161
F 0.372 0.624 0.458
F 0.153 0.895 0.823
F 0.969 0.378 0.508
F 0.159 0.649 0.647
F 0.045 0.051 0.453
F 0.079 0.206 0.847
F 0.417 0.330 0.754
F 0.523 0.397 0.322
F 0.695 0.642 0.654
F 0.754 0.151 0.310
Dy has 8 F at 2.16–2.56 Å; V has 6 F at 1.69–2.00 Å; Pb has 6 or 7 F at 1.95–2.21 Å.
Volume 13.38 Å³/atom. Energy +3.3 meV/atom.

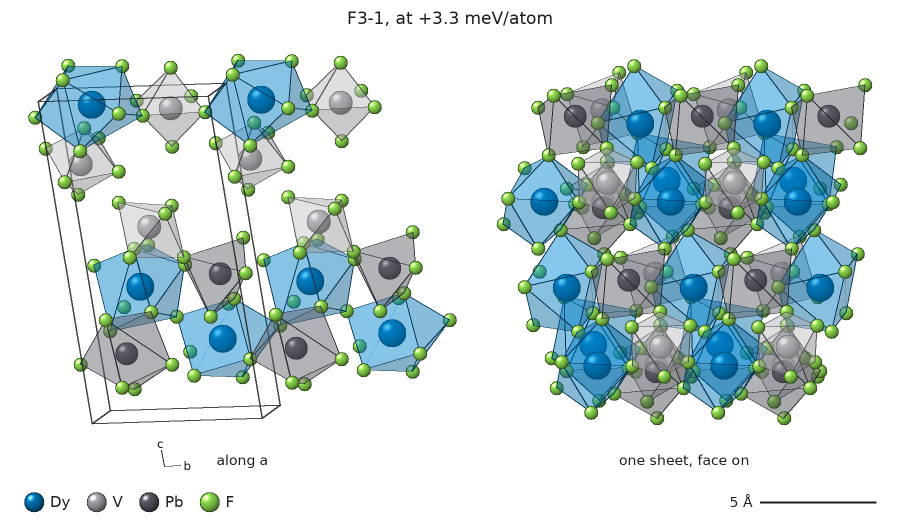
F3-1, at +3.3 meV/atom, seen along a (left) and as one sheet, face on (right), with its conventional cell outlined. Polyhedra are drawn round Dy, V and Pb.

The special quasirandom structure of F3, relaxed:
P1; a 5.669, b 7.848, c 13.515, α 97.0, β 98.3, γ 110.0
Dy 0.188 0.333 0.401
Dy 0.014 0.690 0.206
Dy 0.667 0.877 0.436
V 0.853 0.537 0.604
V 0.596 0.692 0.943
V 0.316 0.110 0.777
Pb 0.940 0.222 0.986
Pb 0.507 0.192 0.208
F 0.524 0.393 0.539
F 0.447 0.485 0.975
F 0.060 0.019 0.681
F 0.052 0.484 0.063
F 0.744 0.143 0.103
F 0.854 0.695 0.511
F 0.785 0.945 0.921
F 0.234 0.165 0.062
F 0.633 0.434 0.155
F 0.310 0.848 0.334
F 0.521 0.028 0.730
F 0.845 0.644 0.901
F 0.813 0.770 0.073
F 0.159 0.124 0.254
F 0.618 0.239 0.904
F 0.864 0.386 0.685
F 0.055 0.455 0.271
F 0.410 0.799 0.993
F 0.765 0.765 0.291
F 0.420 0.651 0.823
F 0.609 0.049 0.545
F 0.341 0.912 0.157
F 0.367 0.626 0.454
F 0.222 0.960 0.858
F 0.946 0.400 0.505
F 0.170 0.674 0.648
F 0.065 0.078 0.458
F 0.090 0.231 0.857
F 0.423 0.331 0.756
F 0.550 0.390 0.335
F 0.736 0.664 0.682
F 0.746 0.134 0.318
Dy has 6 to 8 F at 2.01–2.46 Å; V has 4 or 6 F at 1.67–1.99 Å, not counting longer bonds; Pb has 6 or 7 F at 2.03–2.27 Å.
Volume 13.74 Å³/atom. Energy +41.8 meV/atom.

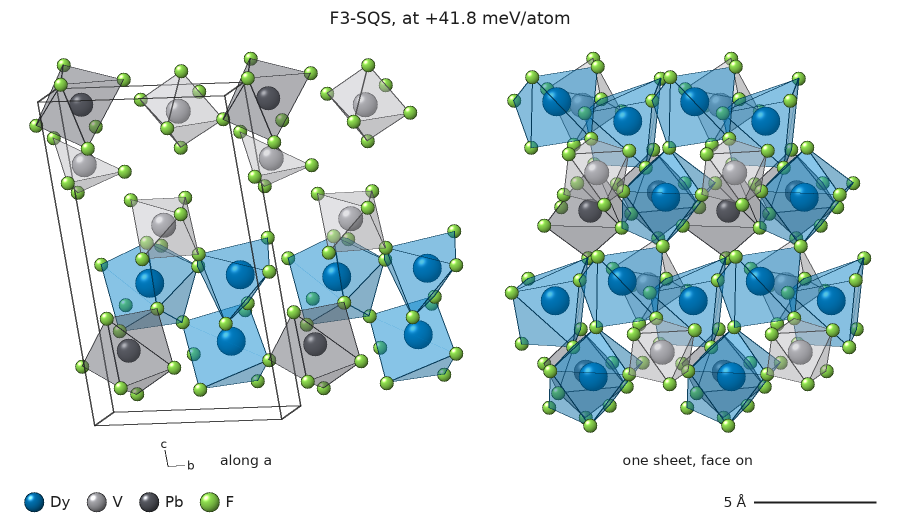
F3-SQS, at +41.8 meV/atom, seen along a (left) and as one sheet, face on (right), with its conventional cell outlined. Polyhedra are drawn round Dy, V and Pb.

## Competing phases

81 phases of these elements were relaxed in the same potential. They are known or predicted structures, some with an element swapped. The lowest mixture of them with the composition Dy3V3Pb2F32, by shares of the atoms, with formation energies in eV per atom:
0.4500 of VF5 (Pnma), -2.5727
0.4500 of DyPbF7 (P21/c), -3.0050
The mixture's formation energy is -2.9473 and that of the lowest state of Dy3V3Pb2F32 is -2.9262 eV per atom, so the crystal lies 21.1 meV/atom above the mixture at 0 K, without zero-point energy. A competing phase that the list lacks would raise that height.

Other phases, with the space group that each started in, its formation energy in eV per atom and its height in meV per atom above that mixture's plane, which isn't unique, as the mixture has fewer phases than elements:
DyVF7 (P21/c) -3.561, 0
VF5 (P212121) -2.571, +2
VF5 (Pnma) -2.569, +4
VPbF7 (P-1) -2.528, +53
VF5 (Pnma) -2.515, +58
VF4 (P21/c) -2.841, +70
PbF4 (I4/mmm) -1.835, +75
PbF4 (I41/amd) -1.833, +77
VF4 (P21/c) -2.824, +87
VF4 (Pnma) -2.821, +90
PbF3 (C2/m) -2.077, +90
PbF3 (P42/mcm) -2.075, +93
Dy3Pb4F17 (P1) -3.381, +104
V2F9 (P63/mcm) -2.622, +104
VF4 (P21/c) -2.806, +105
V2F9 (P63/mcm) -2.613, +114
VPbF6 (R-3) -2.670, +123
PbF3 (Fm-3m) -2.041, +126
Pb3F8 (Pc) -2.156, +129
VPbF7 (P21/m) -2.451, +129
VPb2F8 (C2/m) -2.603, +136
Pb3F8 (P21/c) -2.136, +148
Pb2F5 (Cmcm) -2.188, +163
PbF3 (P-1) -2.003, +164
V2F7 (Imma) -2.962, +175
Pb7F17 (P1) -2.205, +177
Pb3F7 (P-1) -2.226, +198
Pb5F12 (P21/c) -2.184, +211
V2F7 (C2/c) -2.878, +258
V3Pb5F19 (I4cm) -2.693, +269
VPb2F7 (P-1) -2.651, +274
V2F7 (C2/c) -2.861, +275
VF3 (C2/c) -3.130, +289
VF3 (R-3c) -3.129, +289
PbF2 (Pnma) -2.305, +291
VF3 (Pnma) -3.127, +291
PbF2 (Fm-3m) -2.302, +294
PbF2 (Aea2) -2.302, +294
V2F5 (C2/c) -2.980, +801
F2 (Cmce) 0.000, +881
F2 (C2/c) 0.000, +881
F2 (C2/m) 0.000, +882
VF2 (P42/mnm) -2.909, +1355
VF2 (Pbcn) -2.897, +1367
Pb (Fm-3m) 0.000, +6026
Pb (P63/mmc) 0.005, +6030
Pb (P63/mmc) 0.009, +6034
V (Im-3m) 0.000, +11030
V (Fm-3m) 0.234, +11264
V (P63/mmc) 0.262, +11292
Dy (P63/mmc) 0.000, +14851
Dy (R-3m) 0.006, +14856
Dy (P63/mmc) 0.008, +14859

## The polymorphs against temperature

A polymorph is one ordered structure, or one framework with all its orderings, and states of nearly the same structure count as one. Its free energy is its static energy, with the free energy of its own orderings if it has any, plus harmonic vibrations, which for a framework are interpolated between those of up to three orderings. The symmetry copies of a framework's lowest ordering don't count as entropy in it, though some may remain where its symmetry wasn't found. Polymorphs don't mix: at each temperature the crystal takes the one of lowest free energy. The harmonic estimate flatters floppy frameworks, above all when hot, and knows nothing of melting. Orderings are worked out for only a few frameworks at most, so any other polymorph has no entropy of mixing, and its free energy is an upper bound.

The polymorphs in order of free energy at 300 K, with the space group (at a tolerance of its own, so it can differ from the other tables') and the volume in Å³/atom of the lowest state, and the energy in meV per atom above the products: static, and then the free energy at 100, 300, 600 and 900 K:
S1, P1, 13.99: +21.1; +20.3, +19.4, +57.1, +95.6 (orderings of one framework, which takes in F2)
F1, P1, 13.41: +21.4; +21.4, +22.0, +62.2, +103.0 (orderings of one framework)
S8, P1, 14.42: +24.7; +23.9, +23.3, +61.2, +99.3
S23, P1, 14.28: +26.2; +25.3, +23.8, +60.7, +98.4
S36, P1, 14.10: +26.9; +25.7, +23.8, +60.0, +97.0 (its lowest state is S31)
S28, P1, 14.64: +26.4; +25.2, +23.9, +61.1, +98.7
S15, P1, 14.32: +25.8; +25.0, +24.1, +61.9, +100.4
S21, P1, 14.68: +26.2; +25.3, +24.2, +61.8, +100.1
S13, P1, 13.77: +25.6; +25.0, +24.4, +62.7, +101.7
S30, P1, 14.19: +26.9; +25.8, +24.5, +61.7, +99.5
S34, P1, 14.39: +26.9; +25.8, +24.5, +61.7, +99.7
S35, P1, 14.53: +27.0; +25.7, +24.5, +61.7, +99.7
S25, P1, 14.53: +26.3; +25.4, +24.6, +62.6, +101.3
S41, P1, 14.64: +27.6; +26.2, +24.7, +61.4, +98.9
S68, P1, 13.84: +29.0; +27.4, +25.2, +61.0, +97.5
S67, P1, 13.84: +28.9; +27.4, +25.4, +61.6, +98.5
F3, P1, 13.38: +24.4; +24.6, +25.5, +66.1, +107.5 (orderings of one framework)
S11, P1, 13.69: +25.5; +25.2, +25.6, +65.3, +105.8
S66, P1, 15.02: +28.9; +27.7, +25.7, +62.1, +99.2
S75, P1, 14.22: +29.2; +27.9, +26.0, +62.2, +99.2
S89, P1, 14.14: +29.5; +28.2, +26.2, +62.3, +99.2
S92, P1, 15.00: +29.7; +28.3, +26.3, +62.5, +99.5
S10, P1, 13.45: +24.9; +25.6, +26.8, +68.2, +110.3
S79, P1, 14.35: +29.2; +28.4, +27.3, +64.9, +103.2
S12, P1, 13.25: +25.6; +26.4, +28.0, +69.9, +112.6
S151, P1, 15.11: +31.6; +30.3, +28.8, +65.6, +103.1
S210, P1, 14.92: +33.2; +32.5, +31.5, +69.3, +107.8
S371, P1, 14.69: +37.1; +35.9, +34.1, +70.4, +107.6
S419, P1, 15.09: +38.1; +37.5, +36.8, +75.0, +114.0
S687, P1, 14.03: +42.5; +42.6, +42.7, +82.2, +122.5

Would Dy3V3Pb2F32 split into other compounds? At each temperature in K, its lowest polymorph, that polymorph's free energy in meV per atom above the products', so that it splits where this is positive, and the reaction:

The products are the lowest mixture of the competing phases at each temperature, as ordered harmonic solids or ideal gases at 1 bar. There are no liquids, so a temperature at which a gas appears is rough. They form no solid solutions, which flatters a hot crystal. Nothing here says how fast it would split. Among the products at 0 K, DyPbF7 came from a known structure with an element swapped. VF5 had over 1% of imaginary modes in a small supercell, which were counted as real, so the products' free energy is rough.

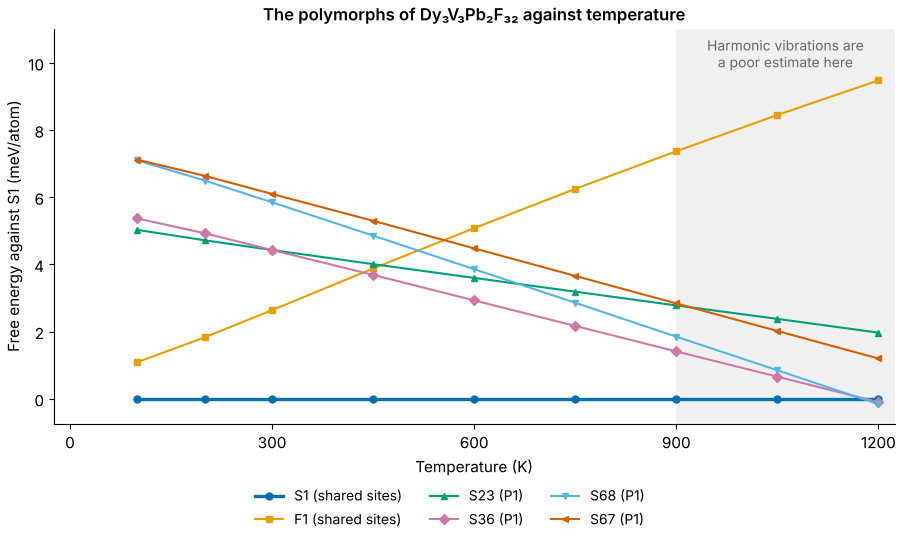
The free energies of the 6 polymorphs that come nearest to the lowest at some temperature up to 900 K, each with harmonic vibrations and any orderings of its own. The lowest is S1 from 100 to 900 K. The next is F1 at 300 K, 2.6 meV/atom higher, and S36 at 900 K, 1.4 meV/atom higher.

